# The search for the structures of Ba5Mg4Br18

The nominal charges in Ba5Mg4Br18 are Ba +2, Mg +2 and Br -1. A search relaxed 30135 starts, in cells of up to 54 atoms, and found 3308 distinct states, numbered from the lowest. These energies come from a learned interatomic potential, not from DFT, and are for static structures at zero pressure. They are in meV per atom above the lowest state. A structure is given by its space group, its conventional cell in Å and degrees, and one atom of each site, with its Wyckoff position and fractional coordinates. Wave vectors and meshes refer to the primitive cell that was calculated, which isn't always the one printed. An atom's neighbours are those within 1.2 times the distance of its nearest, with each distance scaled by the two atoms' covalent radii, and any within the sum of those radii.

## The course of the search

Of the states, 11 lie within 5 meV/atom of the lowest, 29 within 10, 345 within 25, 2201 within 50 and 3307 within 100. After the first search, 3 more lineages each began from starts of their own, and then all were merged. Before the merger the first search ended at +12.8 meV/atom, and the others at +9.9, +13.2 and +7.7. No start reached the lowest state directly: it came from changing or reordering another, so a lower state may well exist. Within 50 meV/atom of it, starts reached 2200 states, 1756 of them only once and 141 twice. By the Chao1 estimate about 10851 more in that range were missed.

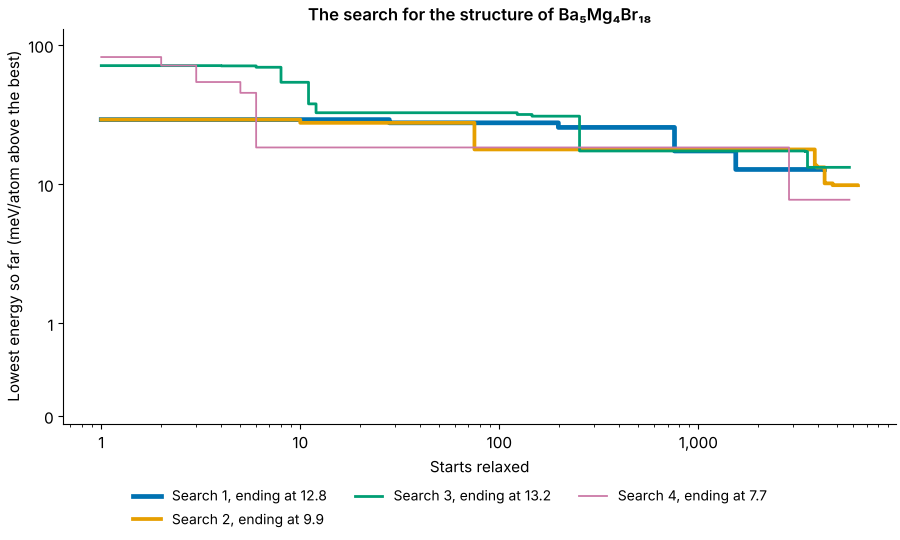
The lowest energy against the number of starts in 4 independent searches, which ended at 12.8, 9.9, 13.2 and 7.7 meV/atom above the lowest state. They were then merged, and 7,920 more starts, not shown, lowered it by 7.7 meV/atom. The energy axis is linear up to 1 meV/atom and logarithmic above.

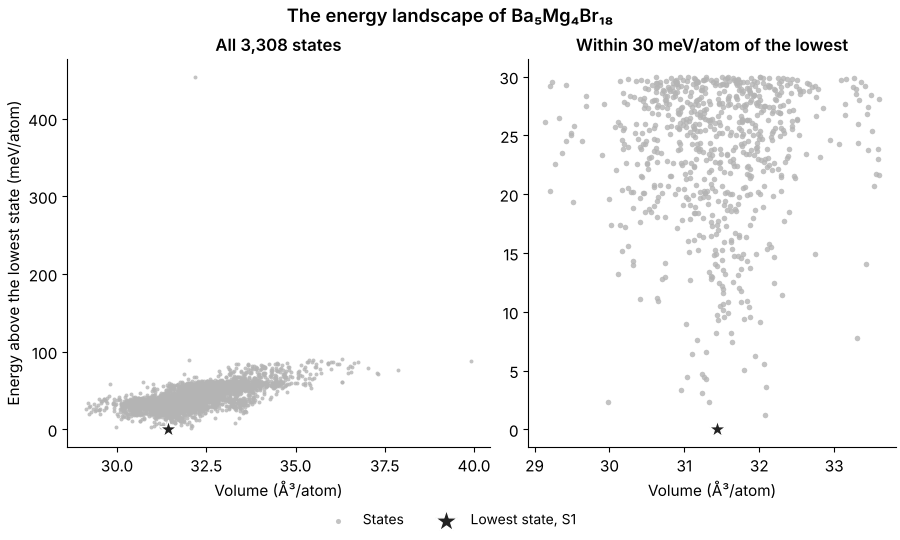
The energy and volume of the 3,308 states that the search relaxed fully, of which 714 lie within 30 meV/atom of the lowest. The lowest, S1, has space group P1 and 31.43 Å³/atom. Only the lower starts were followed to the end, so high states are under-counted.

## The low-lying structures

S1, with 27 atoms in the cell that was calculated:
P1; a 6.977, b 8.129, c 15.572, α 77.8, β 79.6, γ 89.7
Ba 0.952 0.007 0.061
Ba 0.524 0.501 0.083
Ba 0.602 0.837 0.731
Ba 0.171 0.340 0.739
Ba 0.776 0.763 0.400
Mg 0.058 0.667 0.899
Mg 0.707 0.296 0.558
Mg 0.262 0.229 0.439
Mg 0.402 0.036 0.232
Br 0.052 0.462 0.506
Br 0.075 0.613 0.066
Br 0.605 0.389 0.404
Br 0.725 0.823 0.931
Br 0.209 0.306 0.276
Br 0.619 0.762 0.207
Br 0.733 0.205 0.207
Br 0.537 0.581 0.600
Br 0.392 0.513 0.867
Br 0.114 0.836 0.241
Br 0.874 0.365 0.928
Br 0.044 0.720 0.726
Br 0.240 0.975 0.865
Br 0.369 0.934 0.409
Br 0.739 0.215 0.726
Br 0.397 0.135 0.060
Br 0.362 0.114 0.603
Br 0.886 0.026 0.520
Ba has 7 or 8 Br at 3.06–3.80 Å; Mg has 6 Br at 2.56–3.02 Å.
Volume 31.43 Å³/atom. Energy 0.0 meV/atom.
By those neighbours, the Ba polyhedra share corners and edges with one another and form a three-dimensional network; the Mg polyhedra share edges with one another and form isolated groups and chains. All the bonds between cations and anions together form a three-dimensional network.

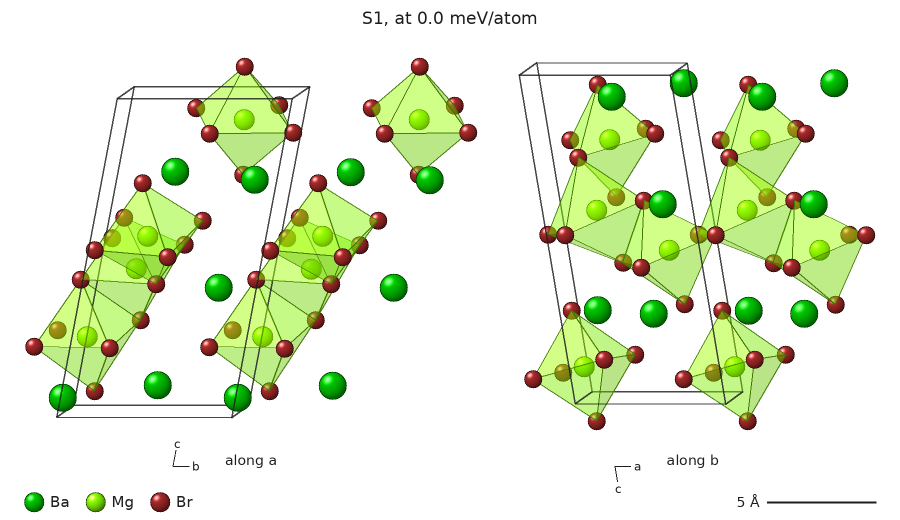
S1, at 0.0 meV/atom, seen along a (left) and along b (right), with its conventional cell outlined. Polyhedra are drawn round Mg, and the bonds of Ba are left out.

S2, with 54 atoms in the cell that was calculated:
P1; a 6.834, b 8.054, c 31.581, α 94.7, β 90.8, γ 90.5
Ba 0.301 0.814 0.794
Ba 0.784 0.668 0.159
Ba 0.204 0.156 0.163
Ba 0.313 0.413 0.318
Ba 0.717 0.289 0.805
Ba 0.733 0.906 0.326
Ba 0.264 0.182 0.684
Ba 0.255 0.638 0.530
Ba 0.698 0.685 0.660
Ba 0.671 0.140 0.556
Mg 0.768 0.741 0.884
Mg 0.260 0.787 0.242
Mg 0.731 0.219 0.078
Mg 0.243 0.352 0.028
Mg 0.255 0.611 0.932
Mg 0.748 0.480 0.981
Mg 0.769 0.346 0.407
Mg 0.241 0.188 0.454
Br 0.393 0.089 0.058
Br 0.591 0.009 0.864
Br 0.903 0.200 0.002
Br 0.583 0.621 0.255
Br 0.413 0.324 0.954
Br 0.101 0.875 0.904
Br 0.917 0.439 0.903
Br 0.901 0.949 0.097
Br 0.938 0.955 0.229
Br 0.594 0.760 0.959
Br 0.437 0.085 0.256
Br 0.333 0.776 0.159
Br 0.084 0.486 0.227
Br 0.085 0.638 0.006
Br 0.648 0.287 0.158
Br 0.432 0.545 0.859
Br 0.062 0.422 0.101
Br 0.580 0.520 0.058
Br 0.838 0.755 0.563
Br 0.183 0.793 0.323
Br 0.425 0.930 0.479
Br 0.162 0.193 0.786
Br 0.918 0.051 0.423
Br 0.604 0.618 0.386
Br 0.440 0.153 0.383
Br 0.399 0.433 0.609
Br 0.486 0.494 0.734
Br 0.104 0.484 0.431
Br 0.871 0.669 0.804
Br 0.852 0.286 0.649
Br 0.614 0.994 0.732
Br 0.576 0.385 0.482
Br 0.114 0.800 0.698
Br 0.865 0.291 0.326
Br 0.386 0.921 0.608
Br 0.096 0.251 0.529
Ba has 7 to 9 Br at 3.15–3.86 Å (uncounted ones from 3.86); Mg has 6 Br at 2.57–2.86 Å.
Volume 32.08 Å³/atom. Energy +1.2 meV/atom.
By those neighbours, the Ba polyhedra share corners, edges and faces with one another and form sheets; the Mg polyhedra share edges with one another and form isolated groups and chains. All the bonds between cations and anions together form a three-dimensional network.

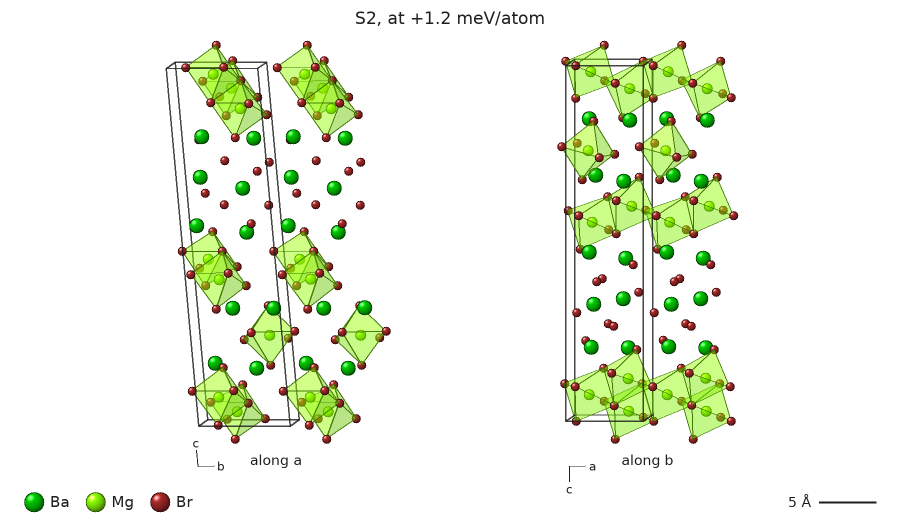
S2, at +1.2 meV/atom, seen along a (left) and along b (right), with its conventional cell outlined. Polyhedra are drawn round Mg, and the bonds of Ba are left out.

S3, with 54 atoms in the cell that was calculated:
P1; a 7.925, b 14.253, c 15.701, α 101.1, β 102.9, γ 91.6
Ba 0.815 0.697 0.840
Ba 0.314 0.473 0.839
Ba 0.661 0.517 0.182
Ba 0.156 0.302 0.177
Ba 0.347 0.399 0.505
Ba 0.818 0.192 0.836
Ba 0.318 0.974 0.826
Ba 0.668 0.033 0.165
Ba 0.165 0.809 0.166
Ba 0.831 0.137 0.512
Mg 0.486 0.254 0.001
Mg 0.142 0.600 0.348
Mg 0.831 0.427 0.667
Mg 0.921 0.646 0.556
Mg 0.491 0.747 0.003
Mg 0.171 0.072 0.330
Mg 0.037 0.862 0.449
Mg 0.822 0.910 0.659
Br 0.387 0.225 0.362
Br 0.431 0.257 0.831
Br 0.223 0.604 0.521
Br 0.650 0.586 0.973
Br 0.099 0.329 0.626
Br 0.554 0.517 0.706
Br 0.045 0.589 0.712
Br 0.404 0.493 0.317
Br 0.321 0.413 0.036
Br 0.619 0.270 0.627
Br 0.176 0.654 0.972
Br 0.551 0.254 0.170
Br 0.804 0.346 0.035
Br 0.751 0.471 0.510
Br 0.037 0.598 0.179
Br 0.922 0.411 0.833
Br 0.965 0.430 0.319
Br 0.845 0.682 0.392
Br 0.279 0.775 0.384
Br 0.430 0.758 0.831
Br 0.200 0.039 0.491
Br 0.649 0.091 0.969
Br 0.114 0.830 0.616
Br 0.567 0.012 0.696
Br 0.027 0.081 0.698
Br 0.437 0.977 0.298
Br 0.337 0.909 0.029
Br 0.686 0.734 0.625
Br 0.181 0.155 0.968
Br 0.542 0.731 0.172
Br 0.798 0.843 0.032
Br 0.740 0.917 0.490
Br 0.073 0.072 0.157
Br 0.933 0.909 0.829
Br 0.924 0.914 0.291
Br 0.910 0.185 0.341
Ba has 6 to 9 Br at 3.08–3.79 Å (uncounted ones from 3.81); Mg has 6 Br at 2.59–2.88 Å.
Volume 31.33 Å³/atom. Energy +2.3 meV/atom.
By those neighbours, the Ba polyhedra share corners, edges and faces with one another and form a three-dimensional network; the Mg polyhedra share edges with one another and form isolated groups. All the bonds between cations and anions together form a three-dimensional network.

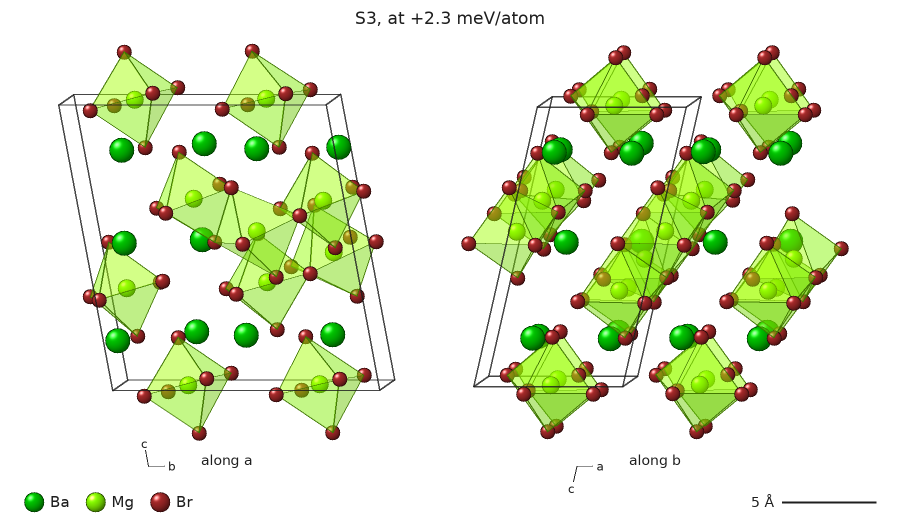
S3, at +2.3 meV/atom, seen along a (left) and along b (right), with its conventional cell outlined. Polyhedra are drawn round Mg, and the bonds of Ba are left out.

S4, with 27 atoms in the cell that was calculated:
P-1; a 9.013, b 9.548, c 9.875, α 77.8, β 77.1, γ 89.2
Ba 2i 0.883 0.732 0.573
Ba 2i 0.735 0.460 0.158
Ba 1a 0.000 0.000 0.000
Mg 2i 0.439 0.010 0.688
Mg 2i 0.306 0.721 0.231
Br 2i 0.337 0.834 0.942
Br 2i 0.054 0.310 0.105
Br 2i 0.015 0.693 0.236
Br 2i 0.223 0.581 0.506
Br 2i 0.515 0.800 0.562
Br 2i 0.369 0.474 0.168
Br 2i 0.723 0.018 0.729
Br 2i 0.847 0.017 0.342
Br 2i 0.392 0.228 0.811
Ba has 9 or 10 Br at 3.19–4.03 Å (uncounted ones from 4.03); Mg has 6 Br at 2.59–2.78 Å.
Volume 29.98 Å³/atom. Energy +2.3 meV/atom.
By those neighbours, the Ba polyhedra share edges and faces with one another and form a three-dimensional network; the Mg polyhedra share corners and edges with one another and form chains. All the bonds between cations and anions together form a three-dimensional network.

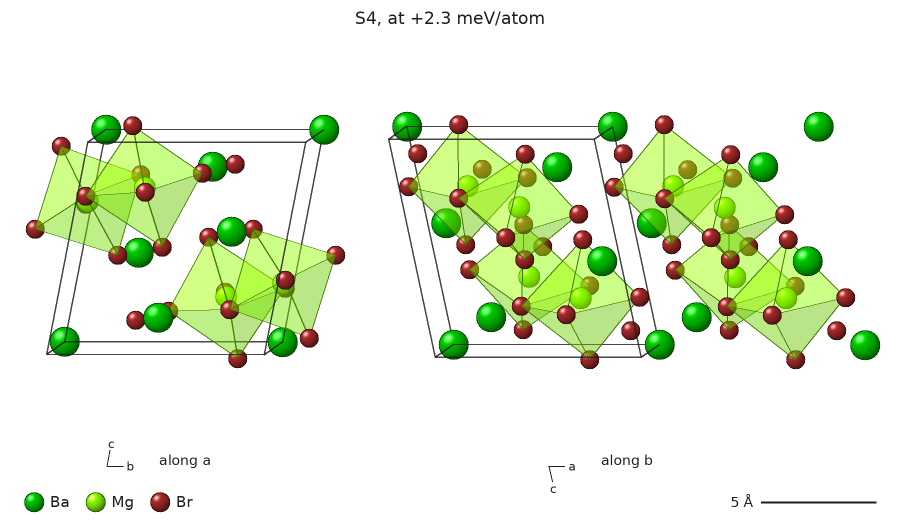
S4, at +2.3 meV/atom, seen along a (left) and along b (right), with its conventional cell outlined. Polyhedra are drawn round Mg, and the bonds of Ba are left out.

S5, with 54 atoms in the cell that was calculated:
P1; a 7.010, b 8.083, c 29.855, α 87.2, β 86.7, γ 89.7
Ba 0.108 0.910 0.034
Ba 0.085 0.794 0.361
Ba 0.510 0.293 0.365
Ba 0.612 0.513 0.190
Ba 0.037 0.026 0.198
Ba 0.565 0.469 0.529
Ba 0.990 0.954 0.533
Ba 0.456 0.121 0.892
Ba 0.488 0.582 0.756
Ba 0.926 0.055 0.755
Mg 0.535 0.880 0.448
Mg 0.618 0.628 0.006
Mg 0.059 0.413 0.279
Mg 0.577 0.951 0.111
Mg 0.135 0.476 0.954
Mg 0.951 0.645 0.840
Mg 0.011 0.359 0.619
Mg 0.470 0.180 0.669
Br 0.745 0.242 0.264
Br 0.422 0.647 0.085
Br 0.162 0.413 0.194
Br 0.850 0.705 0.462
Br 0.890 0.770 0.127
Br 0.951 0.522 0.031
Br 0.280 0.132 0.101
Br 0.226 0.114 0.295
Br 0.221 0.052 0.432
Br 0.767 0.218 0.126
Br 0.703 0.169 0.464
Br 0.638 0.911 0.362
Br 0.368 0.588 0.432
Br 0.471 0.888 0.196
Br 0.954 0.413 0.365
Br 0.666 0.953 0.020
Br 0.374 0.576 0.295
Br 0.889 0.706 0.263
Br 0.038 0.663 0.753
Br 0.431 0.846 0.534
Br 0.621 0.894 0.692
Br 0.461 0.353 0.983
Br 0.144 0.057 0.646
Br 0.851 0.638 0.596
Br 0.689 0.172 0.594
Br 0.762 0.354 0.826
Br 0.842 0.641 0.924
Br 0.333 0.478 0.644
Br 0.347 0.762 0.952
Br 0.260 0.475 0.861
Br 0.034 0.173 0.947
Br 0.784 0.359 0.694
Br 0.125 0.932 0.846
Br 0.135 0.329 0.536
Br 0.639 0.836 0.825
Br 0.349 0.207 0.754
Ba has 7 or 8 Br at 3.07–3.74 Å; Mg has 6 Br at 2.56–2.88 Å.
Volume 31.24 Å³/atom. Energy +3.1 meV/atom.
By those neighbours, the Ba polyhedra share corners and edges with one another and form a three-dimensional network; the Mg polyhedra share corners and edges with one another and form isolated groups and chains. All the bonds between cations and anions together form a three-dimensional network.

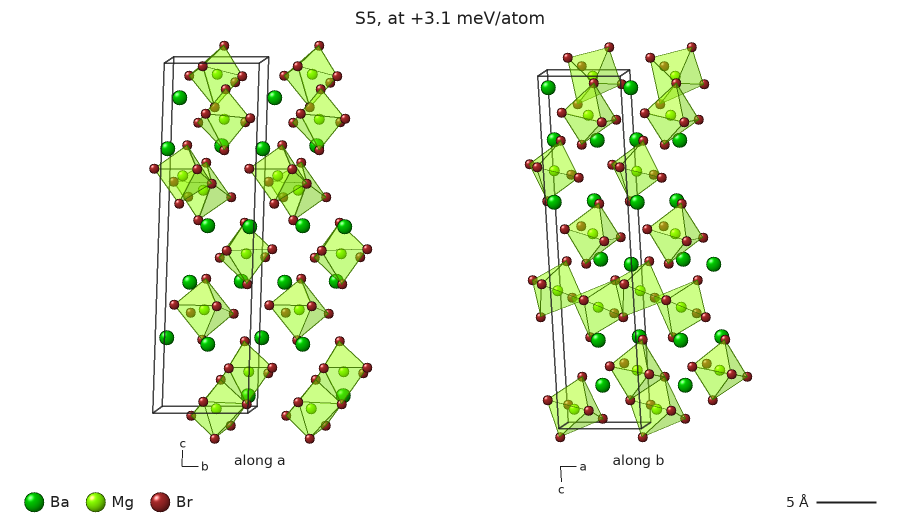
S5, at +3.1 meV/atom, seen along a (left) and along b (right), with its conventional cell outlined. Polyhedra are drawn round Mg, and the bonds of Ba are left out.

S6, with 54 atoms in the cell that was calculated:
P1; a 7.861, b 14.291, c 15.732, α 102.4, β 103.7, γ 91.5
Ba 0.819 0.686 0.833
Ba 0.315 0.466 0.836
Ba 0.673 0.528 0.176
Ba 0.177 0.306 0.171
Ba 0.215 0.381 0.497
Ba 0.822 0.196 0.829
Ba 0.326 0.974 0.824
Ba 0.684 0.036 0.164
Ba 0.180 0.816 0.168
Ba 0.783 0.121 0.503
Mg 0.500 0.251 0.000
Mg 0.169 0.602 0.343
Mg 0.810 0.418 0.660
Mg 0.943 0.638 0.549
Mg 0.500 0.751 0.000
Mg 0.189 0.084 0.340
Mg 0.057 0.865 0.451
Mg 0.831 0.900 0.657
Br 0.401 0.240 0.373
Br 0.429 0.249 0.830
Br 0.250 0.600 0.514
Br 0.654 0.588 0.971
Br 0.075 0.306 0.642
Br 0.535 0.510 0.691
Br 0.058 0.580 0.706
Br 0.426 0.498 0.308
Br 0.332 0.411 0.033
Br 0.598 0.262 0.628
Br 0.187 0.656 0.970
Br 0.571 0.253 0.171
Br 0.813 0.349 0.032
Br 0.793 0.455 0.502
Br 0.055 0.604 0.174
Br 0.909 0.422 0.833
Br 0.977 0.431 0.306
Br 0.867 0.677 0.386
Br 0.299 0.781 0.383
Br 0.438 0.758 0.829
Br 0.207 0.047 0.498
Br 0.668 0.091 0.968
Br 0.133 0.824 0.614
Br 0.574 0.004 0.692
Br 0.023 0.071 0.694
Br 0.464 0.992 0.309
Br 0.345 0.914 0.030
Br 0.701 0.721 0.617
Br 0.186 0.153 0.968
Br 0.561 0.744 0.172
Br 0.812 0.846 0.030
Br 0.749 0.902 0.486
Br 0.090 0.080 0.167
Br 0.944 0.898 0.826
Br 0.941 0.922 0.294
Br 0.924 0.196 0.358
Ba has 7 or 8 Br at 3.09–3.57 Å; Mg has 6 Br at 2.59–2.88 Å.
Volume 30.95 Å³/atom. Energy +3.3 meV/atom.
By those neighbours, the Ba polyhedra share corners and edges with one another and form a three-dimensional network; the Mg polyhedra share edges with one another and form isolated groups. All the bonds between cations and anions together form a three-dimensional network.

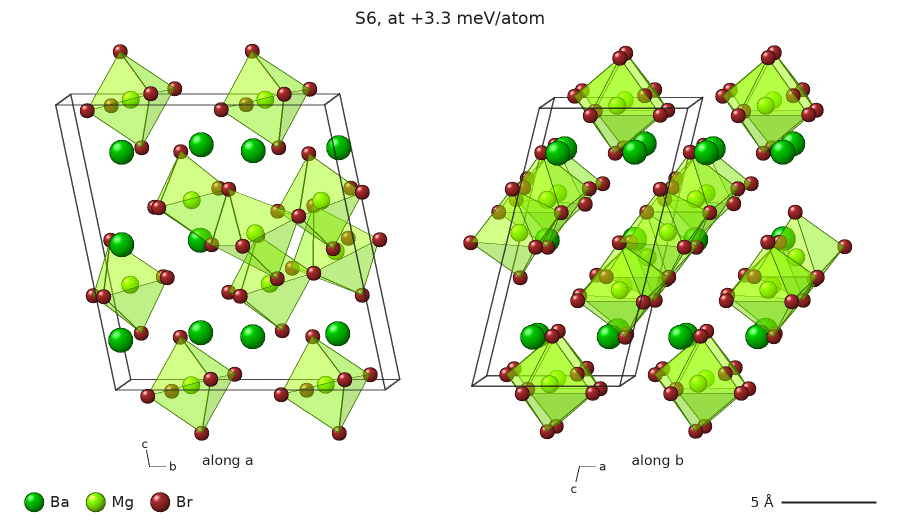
S6, at +3.3 meV/atom, seen along a (left) and along b (right), with its conventional cell outlined. Polyhedra are drawn round Mg, and the bonds of Ba are left out.

S7, with 54 atoms in the cell that was calculated:
P-1; a 6.837, b 8.413, c 30.155, α 90.8, β 90.5, γ 92.3
Ba 2i 0.799 0.808 0.837
Ba 2i 0.218 0.292 0.843
Ba 2i 0.331 0.408 0.318
Ba 2i 0.732 0.926 0.331
Ba 2i 0.232 0.644 0.560
Mg 2i 0.254 0.802 0.243
Mg 2i 0.728 0.283 0.076
Mg 2i 0.239 0.427 0.024
Mg 2i 0.736 0.911 0.521
Br 2i 0.385 0.168 0.054
Br 2i 0.669 0.173 0.842
Br 2i 0.897 0.290 0.998
Br 2i 0.584 0.656 0.257
Br 2i 0.416 0.418 0.946
Br 2i 0.119 0.984 0.904
Br 2i 0.936 0.527 0.900
Br 2i 0.939 0.971 0.229
Br 2i 0.435 0.095 0.259
Br 2i 0.088 0.508 0.226
Br 2i 0.639 0.338 0.159
Br 2i 0.790 0.608 0.526
Br 2i 0.162 0.772 0.327
Br 2i 0.411 0.817 0.476
Br 2i 0.924 0.984 0.443
Br 2i 0.598 0.621 0.384
Br 2i 0.422 0.133 0.393
Br 2i 0.106 0.713 0.662
Ba has 7 to 9 Br at 3.08–3.84 Å; Mg has 6 Br at 2.54–2.83 Å.
Volume 32.09 Å³/atom. Energy +3.6 meV/atom.
By those neighbours, the Ba polyhedra share corners, edges and faces with one another and form sheets; the Mg polyhedra share edges with one another and form isolated groups and chains. All the bonds between cations and anions together form a three-dimensional network.

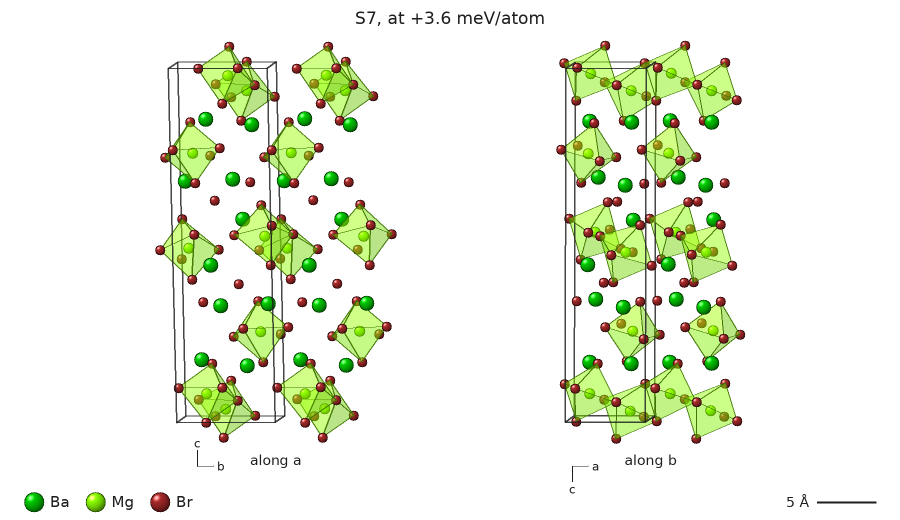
S7, at +3.6 meV/atom, seen along a (left) and along b (right), with its conventional cell outlined. Polyhedra are drawn round Mg, and the bonds of Ba are left out.

S8, with 54 atoms in the cell that was calculated:
P1; a 7.024, b 8.047, c 29.922, α 91.8, β 91.2, γ 90.3
Ba 0.008 0.031 0.028
Ba 0.586 0.532 0.038
Ba 0.960 0.175 0.363
Ba 0.529 0.680 0.367
Ba 0.979 0.952 0.197
Ba 0.461 0.497 0.529
Ba 0.031 0.012 0.538
Ba 0.509 0.711 0.865
Ba 0.074 0.210 0.862
Ba 0.498 0.648 0.692
Mg 0.490 0.083 0.447
Mg 0.985 0.556 0.276
Mg 0.486 0.431 0.217
Mg 0.532 0.135 0.114
Mg 0.039 0.611 0.946
Mg 0.537 0.111 0.775
Mg 0.017 0.944 0.719
Mg 0.987 0.597 0.615
Br 0.307 0.697 0.250
Br 0.133 0.637 0.030
Br 0.815 0.574 0.199
Br 0.177 0.260 0.462
Br 0.359 0.427 0.135
Br 0.738 0.851 0.101
Br 0.851 0.295 0.102
Br 0.832 0.859 0.297
Br 0.807 0.914 0.432
Br 0.249 0.936 0.118
Br 0.316 0.794 0.462
Br 0.398 0.057 0.361
Br 0.663 0.378 0.431
Br 0.575 0.118 0.203
Br 0.091 0.555 0.361
Br 0.452 0.153 0.028
Br 0.662 0.392 0.299
Br 0.146 0.266 0.259
Br 0.869 0.222 0.750
Br 0.581 0.108 0.532
Br 0.356 0.051 0.697
Br 0.723 0.787 0.963
Br 0.828 0.907 0.641
Br 0.182 0.325 0.600
Br 0.305 0.775 0.599
Br 0.387 0.407 0.788
Br 0.353 0.441 0.930
Br 0.691 0.413 0.624
Br 0.865 0.323 0.961
Br 0.945 0.586 0.861
Br 0.202 0.911 0.930
Br 0.060 0.613 0.703
Br 0.622 0.107 0.861
Br 0.895 0.633 0.531
Br 0.221 0.912 0.799
Br 0.721 0.817 0.771
Ba has 7 or 8 Br at 3.05–3.80 Å; Mg has 6 Br at 2.56–3.04 Å.
Volume 31.30 Å³/atom. Energy +4.3 meV/atom.
By those neighbours, the Ba polyhedra share corners and edges with one another and form a three-dimensional network; the Mg polyhedra share edges with one another and form isolated groups and chains. All the bonds between cations and anions together form a three-dimensional network.

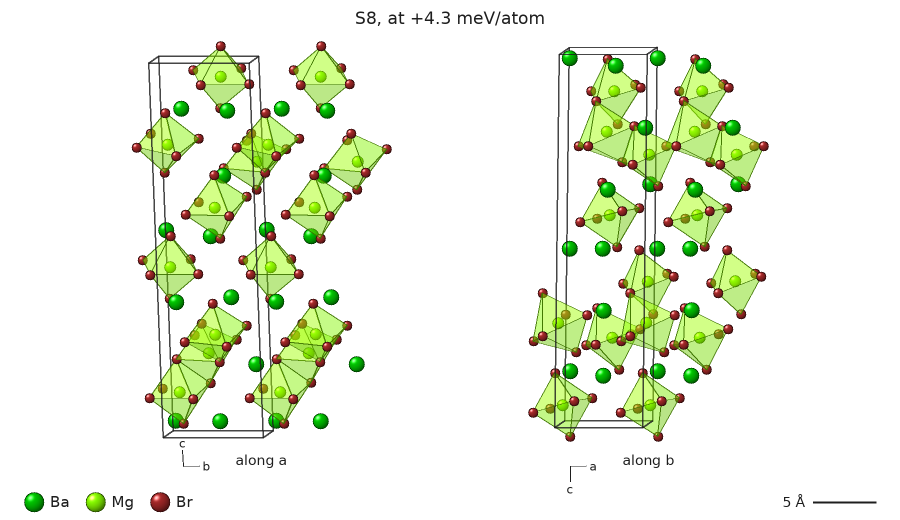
S8, at +4.3 meV/atom, seen along a (left) and along b (right), with its conventional cell outlined. Polyhedra are drawn round Mg, and the bonds of Ba are left out.

S9, with 54 atoms in the cell that was calculated:
P1; a 6.914, b 8.075, c 30.261, α 94.1, β 95.8, γ 90.9
Ba 0.097 0.876 0.958
Ba 0.279 0.469 0.639
Ba 0.698 0.972 0.634
Ba 0.835 0.810 0.806
Ba 0.257 0.313 0.804
Ba 0.724 0.720 0.471
Ba 0.142 0.233 0.466
Ba 0.549 0.913 0.099
Ba 0.604 0.502 0.245
Ba 0.035 0.027 0.243
Mg 0.709 0.346 0.552
Mg 0.631 0.327 0.996
Mg 0.268 0.892 0.721
Mg 0.816 0.440 0.888
Mg 0.183 0.500 0.052
Mg 0.039 0.398 0.160
Mg 0.150 0.791 0.381
Mg 0.597 0.944 0.330
Br 0.956 0.066 0.736
Br 0.962 0.459 0.972
Br 0.390 0.935 0.805
Br 0.025 0.515 0.538
Br 0.147 0.611 0.872
Br 0.685 0.741 0.901
Br 0.511 0.289 0.911
Br 0.431 0.184 0.705
Br 0.394 0.180 0.567
Br 0.997 0.135 0.876
Br 0.873 0.050 0.537
Br 0.825 0.356 0.637
Br 0.546 0.646 0.567
Br 0.713 0.416 0.803
Br 0.147 0.849 0.636
Br 0.733 0.028 0.002
Br 0.581 0.718 0.705
Br 0.108 0.598 0.737
Br 0.147 0.421 0.245
Br 0.590 0.339 0.466
Br 0.748 0.219 0.308
Br 0.477 0.621 0.012
Br 0.279 0.080 0.355
Br 0.991 0.520 0.404
Br 0.830 0.987 0.406
Br 0.856 0.703 0.175
Br 0.862 0.393 0.080
Br 0.465 0.657 0.356
Br 0.320 0.206 0.033
Br 0.355 0.545 0.136
Br 0.087 0.805 0.061
Br 0.911 0.754 0.306
Br 0.209 0.109 0.151
Br 0.288 0.858 0.464
Br 0.727 0.211 0.176
Br 0.459 0.875 0.247
Ba has 8 or 9 Br at 3.16–3.82 Å (uncounted ones from 3.86); Mg has 6 Br at 2.54–2.87 Å.
Volume 31.04 Å³/atom. Energy +4.4 meV/atom.
By those neighbours, the Ba polyhedra share corners, edges and faces with one another and form a three-dimensional network; the Mg polyhedra share corners and edges with one another and form isolated groups and chains. All the bonds between cations and anions together form a three-dimensional network.

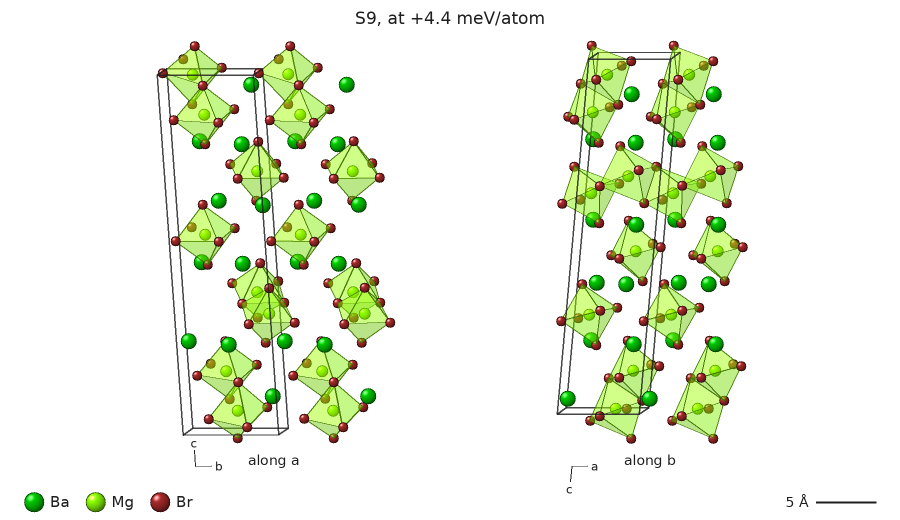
S9, at +4.4 meV/atom, seen along a (left) and along b (right), with its conventional cell outlined. Polyhedra are drawn round Mg, and the bonds of Ba are left out.

S10, with 54 atoms in the cell that was calculated:
P-1; a 7.857, b 14.467, c 15.772, α 104.0, β 103.4, γ 90.5
Ba 2i 0.835 0.690 0.839
Ba 2i 0.339 0.462 0.829
Ba 2i 0.813 0.188 0.823
Ba 2i 0.314 0.964 0.834
Ba 2i 0.184 0.886 0.496
Mg 2i 0.491 0.248 0.994
Mg 2i 0.170 0.586 0.341
Mg 2i 0.058 0.375 0.450
Mg 2i 0.185 0.114 0.343
Br 2i 0.315 0.288 0.385
Br 2i 0.418 0.241 0.821
Br 2i 0.230 0.545 0.505
Br 2i 0.667 0.590 0.973
Br 2i 0.096 0.324 0.604
Br 2i 0.577 0.512 0.704
Br 2i 0.058 0.574 0.709
Br 2i 0.641 0.255 0.633
Br 2i 0.202 0.655 0.977
Br 2i 0.551 0.245 0.163
Br 2i 0.050 0.598 0.172
Br 2i 0.238 0.103 0.508
Br 2i 0.659 0.087 0.963
Br 2i 0.129 0.794 0.646
Br 2i 0.535 0.983 0.681
Br 2i 0.027 0.055 0.691
Br 2i 0.176 0.153 0.962
Br 2i 0.085 0.095 0.170
Ba has 7 or 8 Br at 3.08–3.68 Å; Mg has 6 Br at 2.58–2.83 Å.
Volume 31.26 Å³/atom. Energy +4.5 meV/atom.
By those neighbours, the Ba polyhedra share corners and edges with one another and form a three-dimensional network; the Mg polyhedra share edges with one another and form isolated groups. All the bonds between cations and anions together form a three-dimensional network.

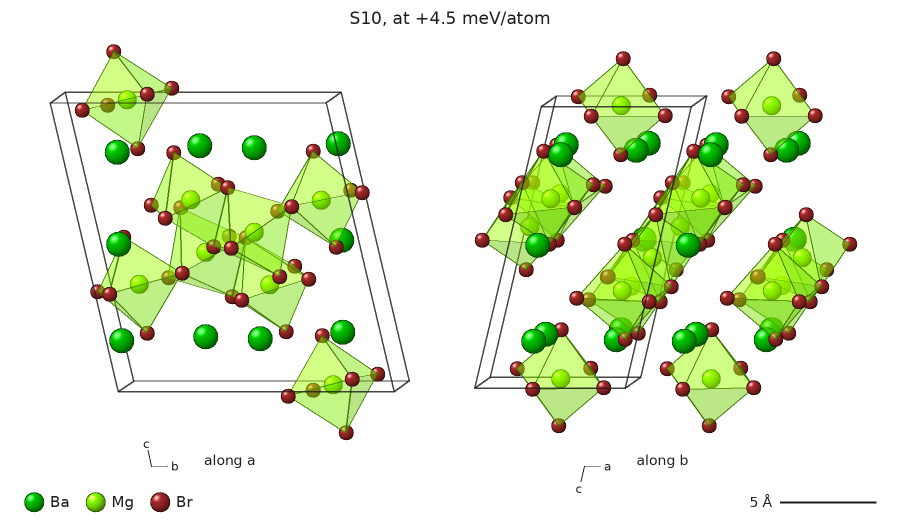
S10, at +4.5 meV/atom, seen along a (left) and along b (right), with its conventional cell outlined. Polyhedra are drawn round Mg, and the bonds of Ba are left out.

S11, with 54 atoms in the cell that was calculated:
P1; a 6.993, b 8.048, c 30.081, α 88.2, β 85.5, γ 89.9
Ba 0.054 0.095 0.033
Ba 0.082 0.781 0.361
Ba 0.505 0.281 0.365
Ba 0.633 0.496 0.188
Ba 0.048 0.999 0.199
Ba 0.547 0.466 0.528
Ba 0.969 0.952 0.533
Ba 0.397 0.134 0.889
Ba 0.447 0.591 0.754
Ba 0.887 0.062 0.754
Mg 0.522 0.872 0.448
Mg 0.567 0.632 0.009
Mg 0.061 0.395 0.280
Mg 0.588 0.909 0.113
Mg 0.072 0.514 0.950
Mg 0.899 0.655 0.839
Mg 0.981 0.361 0.619
Mg 0.437 0.184 0.669
Br 0.748 0.225 0.263
Br 0.892 0.491 0.028
Br 0.173 0.393 0.196
Br 0.836 0.698 0.462
Br 0.912 0.755 0.123
Br 0.424 0.622 0.091
Br 0.315 0.116 0.109
Br 0.226 0.096 0.296
Br 0.210 0.044 0.433
Br 0.795 0.192 0.125
Br 0.691 0.162 0.464
Br 0.633 0.898 0.363
Br 0.356 0.578 0.433
Br 0.492 0.870 0.198
Br 0.949 0.398 0.365
Br 0.651 0.943 0.022
Br 0.375 0.561 0.296
Br 0.892 0.688 0.265
Br 0.996 0.669 0.753
Br 0.410 0.843 0.534
Br 0.586 0.899 0.691
Br 0.391 0.361 0.980
Br 0.113 0.060 0.646
Br 0.824 0.639 0.596
Br 0.662 0.173 0.594
Br 0.715 0.366 0.825
Br 0.768 0.663 0.924
Br 0.301 0.482 0.645
Br 0.262 0.796 0.966
Br 0.220 0.509 0.862
Br 0.961 0.210 0.934
Br 0.749 0.364 0.694
Br 0.074 0.941 0.844
Br 0.114 0.327 0.536
Br 0.592 0.849 0.823
Br 0.310 0.214 0.754
Ba has 7 or 8 Br at 3.04–3.81 Å (uncounted ones from 3.86); Mg has 6 Br at 2.55–2.88 Å.
Volume 31.24 Å³/atom. Energy +4.7 meV/atom.
By those neighbours, the Ba polyhedra share corners, edges and faces with one another and form a three-dimensional network; the Mg polyhedra share corners and edges with one another and form isolated groups and chains. All the bonds between cations and anions together form a three-dimensional network.

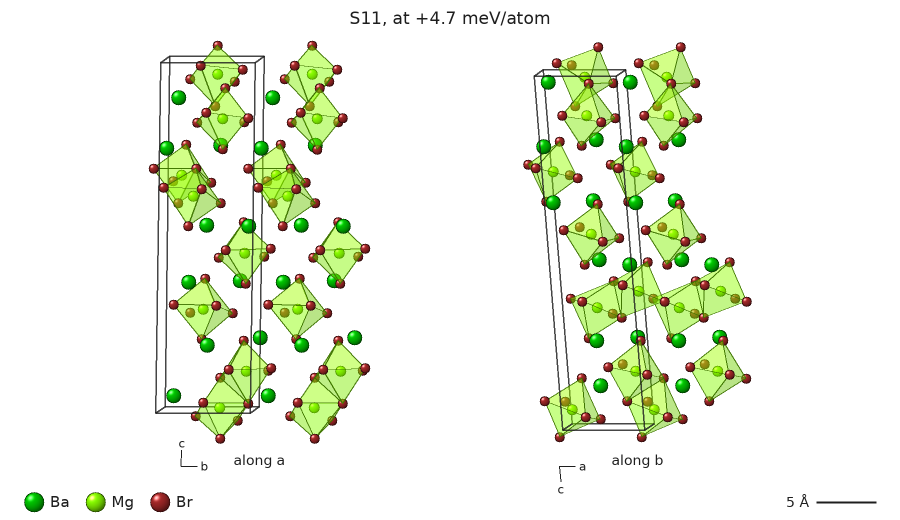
S11, at +4.7 meV/atom, seen along a (left) and along b (right), with its conventional cell outlined. Polyhedra are drawn round Mg, and the bonds of Ba are left out.

S12, with 54 atoms in the cell that was calculated:
P-1; a 8.262, b 14.207, c 14.949, α 78.6, β 86.7, γ 89.8
Ba 2i 0.218 0.382 0.766
Ba 2i 0.678 0.680 0.785
Ba 2i 0.886 0.287 0.447
Ba 2i 0.205 0.913 0.768
Ba 2i 0.697 0.177 0.786
Mg 2i 0.635 0.459 0.614
Mg 2i 0.088 0.626 0.948
Mg 2i 0.621 0.961 0.603
Mg 2i 0.097 0.131 0.954
Br 2i 0.427 0.539 0.212
Br 2i 0.647 0.280 0.101
Br 2i 0.479 0.294 0.633
Br 2i 0.794 0.548 0.000
Br 2i 0.913 0.305 0.899
Br 2i 0.091 0.636 0.362
Br 2i 0.335 0.532 0.573
Br 2i 0.243 0.372 0.416
Br 2i 0.057 0.597 0.777
Br 2i 0.424 0.041 0.216
Br 2i 0.620 0.786 0.086
Br 2i 0.430 0.797 0.639
Br 2i 0.799 0.048 0.001
Br 2i 0.913 0.800 0.895
Br 2i 0.104 0.146 0.351
Br 2i 0.345 0.054 0.570
Br 2i 0.187 0.895 0.404
Br 2i 0.082 0.126 0.782
Ba has 7 or 8 Br at 3.10–3.77 Å (uncounted ones from 3.82); Mg has 6 Br at 2.55–2.90 Å.
Volume 31.80 Å³/atom. Energy +5.0 meV/atom.
By those neighbours, the Ba polyhedra share corners, edges and faces with one another and form a three-dimensional network; the Mg polyhedra share edges with one another and form isolated groups and chains. All the bonds between cations and anions together form a three-dimensional network.

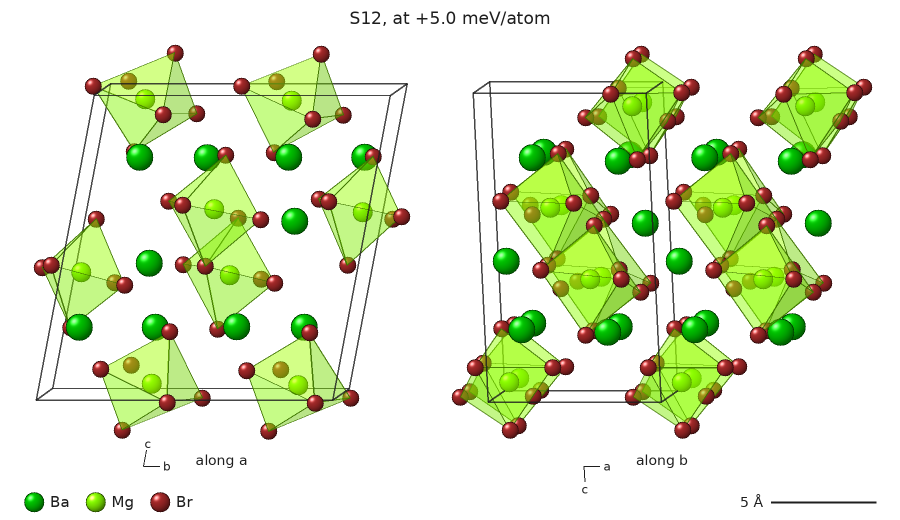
S12, at +5.0 meV/atom, seen along a (left) and along b (right), with its conventional cell outlined. Polyhedra are drawn round Mg, and the bonds of Ba are left out.

S13, with 54 atoms in the cell that was calculated:
P1; a 6.944, b 8.149, c 30.608, α 88.5, β 89.2, γ 89.8
Ba 0.193 0.778 0.157
Ba 0.766 0.265 0.154
Ba 0.229 0.699 0.839
Ba 0.805 0.186 0.835
Ba 0.718 0.411 0.676
Ba 0.290 0.900 0.671
Ba 0.703 0.047 0.320
Ba 0.714 0.597 0.448
Ba 0.290 0.559 0.318
Ba 0.293 0.043 0.463
Mg 0.759 0.799 0.755
Mg 0.272 0.266 0.921
Mg 0.757 0.409 0.973
Mg 0.721 0.695 0.072
Mg 0.237 0.553 0.020
Mg 0.230 0.169 0.238
Mg 0.251 0.331 0.590
Mg 0.782 0.174 0.539
Br 0.604 0.146 0.943
Br 0.319 0.156 0.154
Br 0.092 0.267 0.999
Br 0.442 0.632 0.742
Br 0.573 0.393 0.050
Br 0.888 0.966 0.092
Br 0.050 0.498 0.096
Br 0.104 0.997 0.901
Br 0.078 0.967 0.769
Br 0.388 0.817 0.051
Br 0.589 0.093 0.741
Br 0.674 0.810 0.840
Br 0.931 0.505 0.771
Br 0.902 0.696 0.996
Br 0.369 0.323 0.840
Br 0.627 0.641 0.154
Br 0.945 0.464 0.898
Br 0.422 0.570 0.944
Br 0.141 0.680 0.468
Br 0.847 0.788 0.672
Br 0.645 0.890 0.515
Br 0.917 0.992 0.223
Br 0.110 0.037 0.566
Br 0.418 0.601 0.611
Br 0.579 0.132 0.613
Br 0.508 0.320 0.387
Br 0.553 0.329 0.253
Br 0.917 0.452 0.570
Br 0.063 0.463 0.224
Br 0.130 0.180 0.321
Br 0.405 0.871 0.253
Br 0.459 0.349 0.515
Br 0.873 0.677 0.342
Br 0.156 0.277 0.672
Br 0.438 0.836 0.383
Br 0.905 0.234 0.458
Ba has 7 or 8 Br at 3.11–3.64 Å; Mg has 6 Br at 2.58–2.88 Å.
Volume 32.06 Å³/atom. Energy +5.6 meV/atom.
By those neighbours, the Ba polyhedra share corners and edges with one another and form sheets; the Mg polyhedra share edges with one another and form isolated groups and chains. All the bonds between cations and anions together form a three-dimensional network.

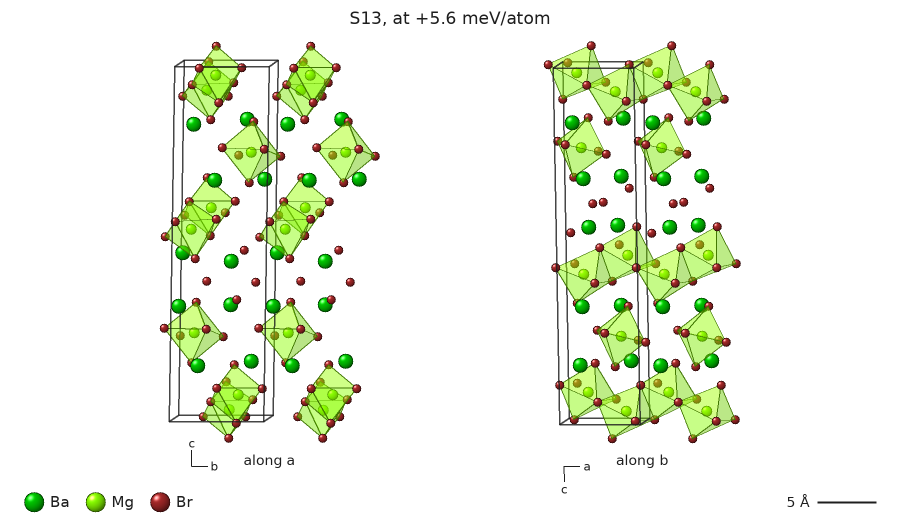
S13, at +5.6 meV/atom, seen along a (left) and along b (right), with its conventional cell outlined. Polyhedra are drawn round Mg, and the bonds of Ba are left out.

S14, with 27 atoms in the cell that was calculated:
P1; a 7.115, b 8.224, c 15.056, α 86.7, β 78.7, γ 89.3
Ba 0.726 0.258 0.743
Ba 0.162 0.776 0.712
Ba 0.955 0.587 0.047
Ba 0.870 0.151 0.281
Ba 0.314 0.679 0.276
Mg 0.599 0.846 0.884
Mg 0.435 0.100 0.099
Mg 0.259 0.368 0.546
Mg 0.772 0.553 0.450
Br 0.435 0.048 0.277
Br 0.595 0.899 0.710
Br 0.942 0.831 0.405
Br 0.925 0.998 0.867
Br 0.419 0.670 0.491
Br 0.074 0.099 0.594
Br 0.908 0.549 0.602
Br 0.238 0.371 0.146
Br 0.411 0.122 0.928
Br 0.610 0.260 0.486
Br 0.817 0.568 0.856
Br 0.766 0.236 0.080
Br 0.313 0.657 0.897
Br 0.112 0.376 0.396
Br 0.582 0.798 0.071
Br 0.313 0.399 0.708
Br 0.100 0.906 0.139
Br 0.745 0.538 0.271
Ba has 7 or 8 Br at 3.08–3.61 Å; Mg has 6 Br at 2.55–2.90 Å.
Volume 31.95 Å³/atom. Energy +6.2 meV/atom.
By those neighbours, the Ba polyhedra share corners, edges and faces with one another and form a three-dimensional network; the Mg polyhedra share edges with one another and form isolated groups and chains. All the bonds between cations and anions together form a three-dimensional network.

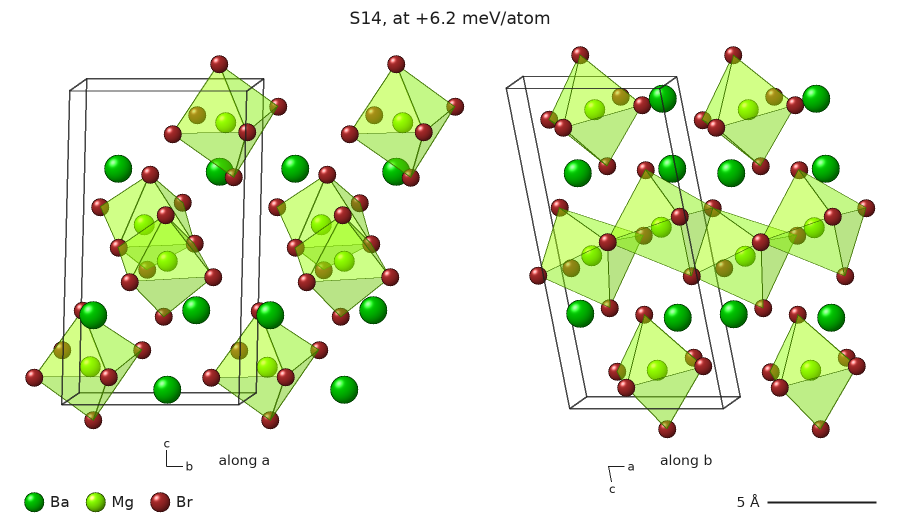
S14, at +6.2 meV/atom, seen along a (left) and along b (right), with its conventional cell outlined. Polyhedra are drawn round Mg, and the bonds of Ba are left out.

S15, with 54 atoms in the cell that was calculated:
P1; a 7.091, b 15.785, c 15.844, α 103.5, β 90.3, γ 102.7
Ba 0.918 0.930 0.995
Ba 0.495 0.923 0.247
Ba 0.612 0.273 0.422
Ba 0.179 0.271 0.170
Ba 0.771 0.607 0.413
Ba 0.950 0.938 0.496
Ba 0.489 0.929 0.738
Ba 0.612 0.263 0.918
Ba 0.165 0.265 0.672
Ba 0.306 0.602 0.664
Mg 0.051 0.108 0.328
Mg 0.747 0.449 0.149
Mg 0.334 0.566 0.120
Mg 0.374 0.756 0.006
Mg 0.052 0.097 0.835
Mg 0.734 0.435 0.667
Mg 0.375 0.772 0.492
Mg 0.769 0.563 0.894
Br 0.095 0.493 0.225
Br 0.056 0.941 0.296
Br 0.669 0.604 0.202
Br 0.729 0.075 0.410
Br 0.216 0.710 0.147
Br 0.610 0.794 0.368
Br 0.705 0.802 0.104
Br 0.570 0.408 0.297
Br 0.384 0.139 0.251
Br 0.095 0.761 0.386
Br 0.859 0.077 0.174
Br 0.053 0.281 0.364
Br 0.239 0.138 0.487
Br 0.335 0.596 0.456
Br 0.752 0.280 0.111
Br 0.348 0.923 0.055
Br 0.397 0.400 0.056
Br 0.898 0.479 0.998
Br 0.057 0.465 0.764
Br 0.052 0.928 0.803
Br 0.725 0.600 0.738
Br 0.718 0.065 0.912
Br 0.151 0.758 0.625
Br 0.530 0.790 0.859
Br 0.679 0.784 0.596
Br 0.539 0.400 0.805
Br 0.376 0.129 0.750
Br 0.025 0.711 0.926
Br 0.867 0.068 0.679
Br 0.051 0.267 0.866
Br 0.243 0.130 0.990
Br 0.443 0.591 0.962
Br 0.729 0.266 0.615
Br 0.407 0.947 0.543
Br 0.400 0.407 0.571
Br 0.902 0.478 0.531
Ba has 6 or 8 Br at 3.07–3.65 Å (uncounted ones from 3.70); Mg has 5 or 6 Br at 2.54–2.81 Å.
Volume 31.10 Å³/atom. Energy +6.4 meV/atom.
By those neighbours, the Ba polyhedra share corners and edges with one another and form a three-dimensional network; the Mg polyhedra share corners and edges with one another and form isolated groups and chains. All the bonds between cations and anions together form a three-dimensional network.

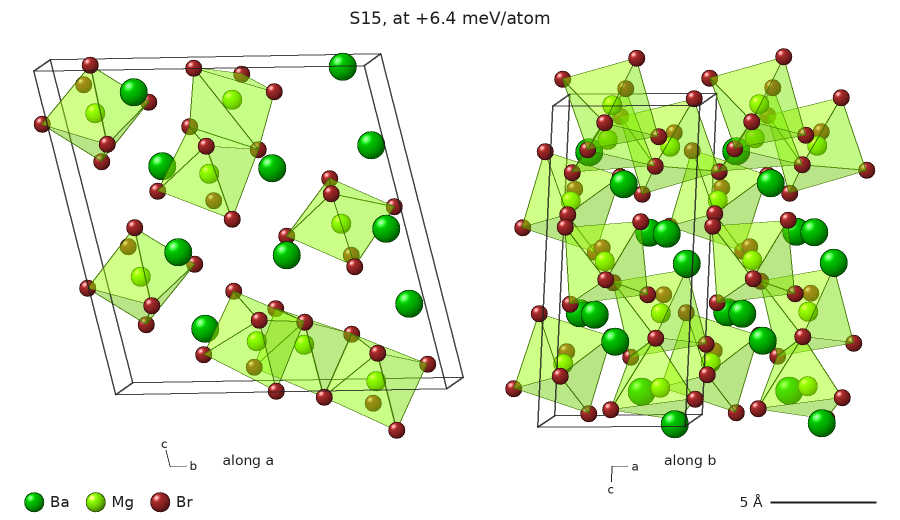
S15, at +6.4 meV/atom, seen along a (left) and along b (right), with its conventional cell outlined. Polyhedra are drawn round Mg, and the bonds of Ba are left out.

S16, with 54 atoms in the cell that was calculated:
P1; a 8.075, b 13.772, c 15.514, α 82.2, β 81.3, γ 89.0
Ba 0.628 0.849 0.706
Ba 0.071 0.531 0.746
Ba 0.461 0.542 0.987
Ba 0.923 0.944 0.246
Ba 0.365 0.626 0.286
Ba 0.621 0.335 0.725
Ba 0.108 0.080 0.698
Ba 0.532 0.932 0.005
Ba 0.886 0.394 0.294
Ba 0.373 0.140 0.267
Mg 0.988 0.807 0.878
Mg 0.005 0.668 0.114
Mg 0.547 0.614 0.558
Mg 0.447 0.860 0.434
Mg 0.759 0.240 0.998
Mg 0.234 0.235 0.995
Mg 0.576 0.106 0.535
Mg 0.418 0.369 0.457
Br 0.985 0.707 0.275
Br 0.086 0.632 0.942
Br 0.187 0.944 0.377
Br 0.008 0.767 0.717
Br 0.288 0.696 0.489
Br 0.807 0.530 0.615
Br 0.362 0.939 0.584
Br 0.718 0.570 0.142
Br 0.907 0.843 0.051
Br 0.706 0.779 0.504
Br 0.275 0.905 0.850
Br 0.814 0.970 0.833
Br 0.668 0.733 0.904
Br 0.632 0.535 0.408
Br 0.325 0.742 0.089
Br 0.434 0.643 0.725
Br 0.180 0.505 0.159
Br 0.560 0.831 0.267
Br 0.988 0.174 0.299
Br 0.026 0.159 0.912
Br 0.144 0.455 0.418
Br 0.006 0.300 0.694
Br 0.291 0.190 0.491
Br 0.850 0.019 0.574
Br 0.365 0.445 0.606
Br 0.697 0.081 0.121
Br 0.966 0.316 0.080
Br 0.703 0.284 0.501
Br 0.296 0.393 0.871
Br 0.765 0.418 0.888
Br 0.539 0.167 0.911
Br 0.629 0.030 0.386
Br 0.454 0.308 0.081
Br 0.492 0.124 0.700
Br 0.228 0.057 0.104
Br 0.502 0.350 0.292
Ba has 8 Br at 3.11–3.60 Å; Mg has 6 Br at 2.57–2.85 Å.
Volume 31.29 Å³/atom. Energy +6.6 meV/atom.
By those neighbours, the Ba polyhedra share corners, edges and faces with one another and form a three-dimensional network; the Mg polyhedra share edges with one another and form isolated groups and chains. All the bonds between cations and anions together form a three-dimensional network.

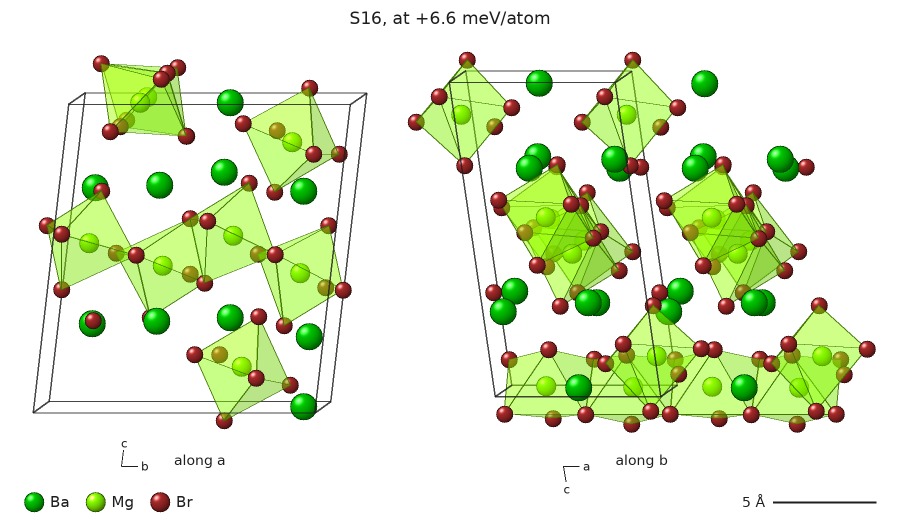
S16, at +6.6 meV/atom, seen along a (left) and along b (right), with its conventional cell outlined. Polyhedra are drawn round Mg, and the bonds of Ba are left out.

S17, with 54 atoms in the cell that was calculated:
P1; a 6.924, b 8.277, c 29.856, α 87.3, β 89.2, γ 88.4
Ba 0.027 0.033 0.968
Ba 0.899 0.768 0.638
Ba 0.485 0.268 0.632
Ba 0.407 0.442 0.809
Ba 0.997 0.948 0.797
Ba 0.383 0.504 0.474
Ba 0.976 0.990 0.462
Ba 0.507 0.269 0.133
Ba 0.516 0.809 0.246
Ba 0.078 0.798 0.133
Mg 0.438 0.887 0.550
Mg 0.505 0.539 0.985
Mg 0.952 0.363 0.717
Mg 0.472 0.832 0.883
Mg 0.027 0.431 0.047
Mg 0.006 0.084 0.278
Mg 0.948 0.408 0.375
Mg 0.471 0.247 0.326
Br 0.277 0.193 0.734
Br 0.183 0.401 0.969
Br 0.863 0.332 0.802
Br 0.115 0.725 0.537
Br 0.150 0.682 0.871
Br 0.646 0.540 0.905
Br 0.756 0.020 0.888
Br 0.793 0.073 0.700
Br 0.756 0.046 0.564
Br 0.265 0.118 0.871
Br 0.262 0.178 0.534
Br 0.352 0.894 0.635
Br 0.607 0.588 0.566
Br 0.551 0.812 0.797
Br 0.039 0.394 0.632
Br 0.428 0.846 0.972
Br 0.625 0.526 0.701
Br 0.115 0.647 0.733
Br 0.959 0.783 0.258
Br 0.524 0.871 0.464
Br 0.309 0.970 0.325
Br 0.707 0.287 0.021
Br 0.803 0.100 0.359
Br 0.085 0.677 0.400
Br 0.273 0.242 0.406
Br 0.339 0.544 0.193
Br 0.360 0.570 0.069
Br 0.619 0.524 0.339
Br 0.879 0.722 0.030
Br 0.913 0.436 0.130
Br 0.178 0.120 0.069
Br 0.132 0.376 0.296
Br 0.629 0.896 0.141
Br 0.810 0.358 0.457
Br 0.196 0.089 0.199
Br 0.669 0.198 0.247
Ba has 7 or 8 Br at 3.06–3.79 Å (uncounted ones from 3.88); Mg has 5 or 6 Br at 2.55–2.83 Å.
Volume 31.64 Å³/atom. Energy +7.4 meV/atom.
By those neighbours, the Ba polyhedra share corners, edges and faces with one another and form sheets; the Mg polyhedra share corners and edges with one another and form isolated groups and chains. All the bonds between cations and anions together form a three-dimensional network.

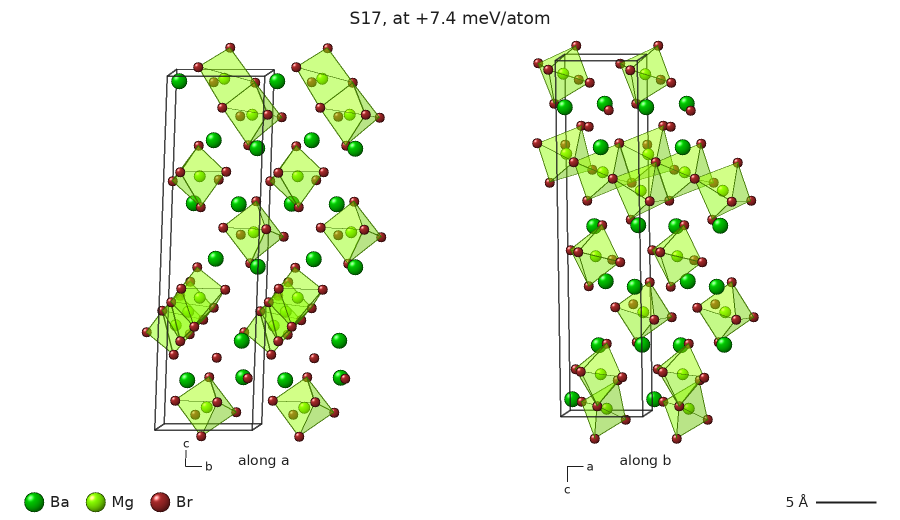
S17, at +7.4 meV/atom, seen along a (left) and along b (right), with its conventional cell outlined. Polyhedra are drawn round Mg, and the bonds of Ba are left out.

S18, with 27 atoms in the cell that was calculated:
P1; a 7.071, b 7.964, c 15.800, α 103.4, β 102.8, γ 91.0
Ba 0.079 0.026 0.059
Ba 0.521 0.522 0.074
Ba 0.399 0.171 0.731
Ba 0.834 0.670 0.726
Ba 0.222 0.048 0.383
Mg 0.961 0.356 0.895
Mg 0.273 0.676 0.552
Mg 0.731 0.782 0.440
Mg 0.648 0.021 0.232
Br 0.913 0.537 0.503
Br 0.961 0.419 0.064
Br 0.368 0.649 0.396
Br 0.290 0.192 0.926
Br 0.835 0.737 0.284
Br 0.436 0.277 0.201
Br 0.315 0.820 0.198
Br 0.440 0.394 0.578
Br 0.633 0.511 0.864
Br 0.955 0.216 0.250
Br 0.155 0.661 0.925
Br 0.961 0.290 0.724
Br 0.774 0.039 0.863
Br 0.672 0.098 0.408
Br 0.283 0.768 0.724
Br 0.647 0.900 0.063
Br 0.615 0.901 0.599
Br 0.086 0.967 0.543
Ba has 7 or 8 Br at 3.06–3.65 Å; Mg has 6 Br at 2.57–2.84 Å.
Volume 31.17 Å³/atom. Energy +7.6 meV/atom.
By those neighbours, the Ba polyhedra share corners and edges with one another and form a three-dimensional network; the Mg polyhedra share edges with one another and form isolated groups and chains. All the bonds between cations and anions together form a three-dimensional network.

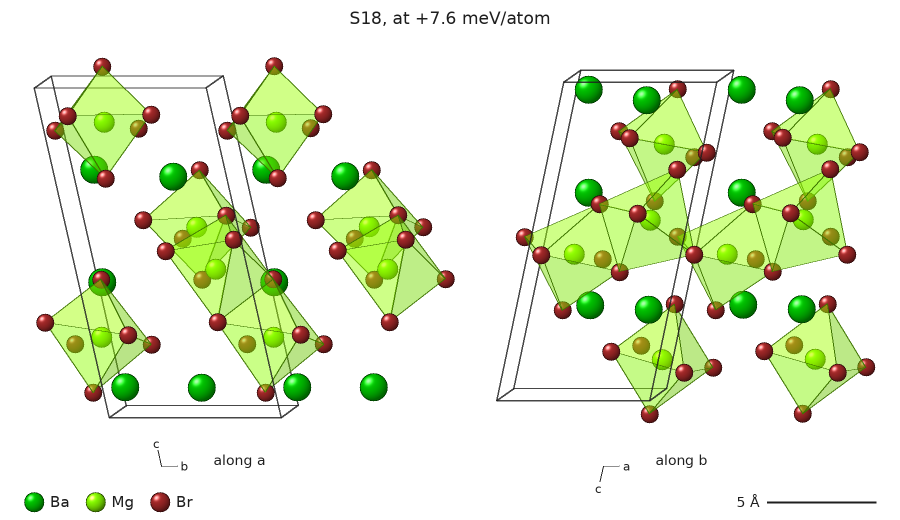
S18, at +7.6 meV/atom, seen along a (left) and along b (right), with its conventional cell outlined. Polyhedra are drawn round Mg, and the bonds of Ba are left out.

S19, with 54 atoms in the cell that was calculated:
P4/nnc (origin choice 1); a 15.830, b 15.830, c 7.177, α 90.0, β 90.0, γ 90.0
Ba 2b 0.000 0.000 0.500
Ba 8j 0.000 0.326 0.500
Mg 8h 0.332 0.332 0.500
Br 16k 0.338 0.557 0.249
Br 16k 0.694 0.140 0.840
Br 4d 0.000 0.500 0.250
Ba has 8 Br at 3.25–3.33 Å; Mg has 4 Br at 2.50–2.51 Å.
Volume 33.31 Å³/atom. Energy +7.7 meV/atom.
By those neighbours, the Ba polyhedra share edges with one another and form a three-dimensional network; no two Mg share an anion. All the bonds between cations and anions together form a three-dimensional network.

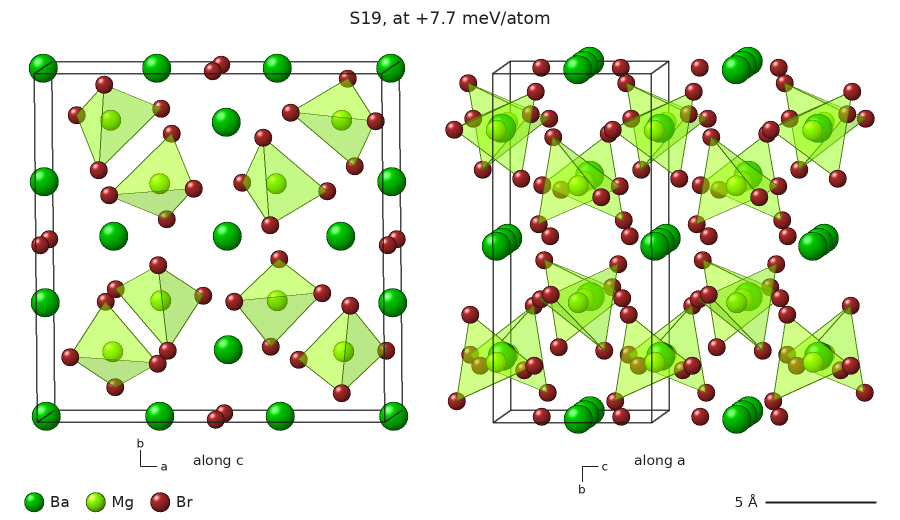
S19, at +7.7 meV/atom, seen along c (left) and along a (right), with its conventional cell outlined. Polyhedra are drawn round Mg, and the bonds of Ba are left out.

S20, with 54 atoms in the cell that was calculated:
P1; a 6.915, b 8.271, c 29.858, α 90.5, β 90.6, γ 91.2
Ba 0.986 0.039 0.029
Ba 0.577 0.543 0.041
Ba 0.924 0.161 0.362
Ba 0.497 0.662 0.367
Ba 0.950 0.944 0.199
Ba 0.398 0.462 0.531
Ba 0.976 0.939 0.532
Ba 0.494 0.723 0.861
Ba 0.088 0.241 0.872
Ba 0.960 0.501 0.645
Mg 0.455 0.063 0.448
Mg 0.958 0.544 0.277
Mg 0.458 0.423 0.218
Mg 0.511 0.144 0.115
Mg 0.031 0.635 0.949
Mg 0.525 0.124 0.774
Mg 0.003 0.955 0.725
Mg 0.469 0.781 0.677
Br 0.284 0.685 0.251
Br 0.711 0.799 0.964
Br 0.791 0.571 0.200
Br 0.134 0.218 0.463
Br 0.339 0.427 0.137
Br 0.710 0.861 0.103
Br 0.837 0.298 0.103
Br 0.811 0.843 0.299
Br 0.772 0.891 0.431
Br 0.222 0.949 0.119
Br 0.289 0.764 0.464
Br 0.366 0.032 0.361
Br 0.621 0.356 0.430
Br 0.552 0.120 0.204
Br 0.056 0.534 0.362
Br 0.434 0.171 0.029
Br 0.627 0.382 0.300
Br 0.114 0.261 0.259
Br 0.853 0.234 0.739
Br 0.560 0.095 0.531
Br 0.341 0.077 0.695
Br 0.947 0.607 0.862
Br 0.807 0.890 0.646
Br 0.137 0.226 0.591
Br 0.282 0.766 0.598
Br 0.387 0.398 0.799
Br 0.115 0.654 0.033
Br 0.518 0.476 0.658
Br 0.858 0.344 0.964
Br 0.355 0.473 0.935
Br 0.205 0.925 0.932
Br 0.166 0.677 0.724
Br 0.662 0.089 0.856
Br 0.845 0.567 0.540
Br 0.200 0.966 0.805
Br 0.671 0.814 0.757
Ba has 7 to 9 Br at 3.04–3.82 Å (uncounted ones from 3.86); Mg has 6 Br at 2.55–2.98 Å.
Volume 31.62 Å³/atom. Energy +8.2 meV/atom.
By those neighbours, the Ba polyhedra share corners, edges and faces with one another and form sheets; the Mg polyhedra share edges with one another and form isolated groups and chains. All the bonds between cations and anions together form a three-dimensional network.

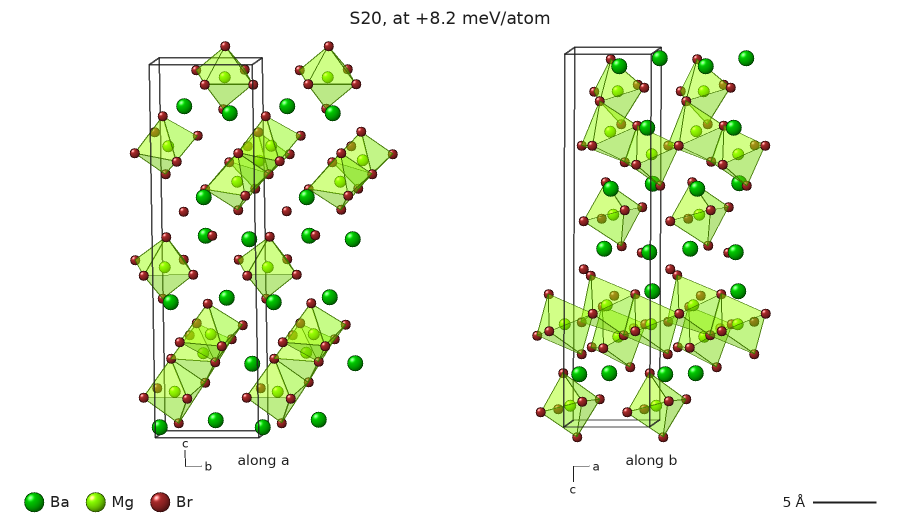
S20, at +8.2 meV/atom, seen along a (left) and along b (right), with its conventional cell outlined. Polyhedra are drawn round Mg, and the bonds of Ba are left out.

The lowest state's formation energy from the elements is -2.184 eV per atom. It lies at +35.8 meV/atom against the lowest mixture of the competing phases that were tried. At 0 K in this potential, Ba5Mg4Br18 is unstable against decomposition into BaBr2 and MgBr2. In this potential, at 100, 200, 300, 450, 600, 750 and 900 K Ba5Mg4Br18 is unstable, and would split into BaBr2 and MgBr2.
